# Bound pairs of defects: K3Na7Li8Si6O3F36, polymorph F1

The nominal charges in K3Na7Li8Si6O3F36 are K +1, Na +1, Li +1, Si +4, O -2 and F -1.

Defects of opposite charge attract, and two antisites that undo each other can sit side by side. So the cheapest neutral exchanges or pairs of vacancies were put in one cell and relaxed, the first on its chosen site and the second on the nearest site of its kind. A vacancy near its own interstitial wasn't tried. Such a pair may heal, but where it doesn't it can be much cheaper than the two apart. Such a cell is neutral, but its dipole still meets its images. That is taken away as for two point charges, of the size that the two have when apart, in the static permittivity, and half of it joins the error bar, taken at their nominal charges if those are larger.

The supercell of 126 atoms, the settings of VASP's r²SCAN+rVV10, the formation energy and the crystal's chemical potentials are those of the native point defects. There the perfect cell's energy was −866.8905 eV, and HSE06's band edges gave E_v = −2.132 eV and a gap of 7.87 eV.

## The K-on-Na antisite with the Na-on-K antisite

The two sites are 3.97 Å apart in the perfect crystal. VASP printed this energy after each step of the relaxation, in eV, and then these last iterations.

```
   1 F= -.86554822E+03 E0= -.86554822E+03  d E =-.203337E-13
   1 F= -.86629528E+03 E0= -.86629528E+03  d E =-.866295E+03
   2 F= -.86653436E+03 E0= -.86653436E+03  d E =-.866534E+03
   3 F= -.86659821E+03 E0= -.86659821E+03  d E =-.866598E+03
   4 F= -.86664900E+03 E0= -.86664900E+03  d E =-.866649E+03
   5 F= -.86666702E+03 E0= -.86666702E+03  d E =-.866667E+03
   6 F= -.86667745E+03 E0= -.86667745E+03  d E =-.866677E+03
   7 F= -.86668595E+03 E0= -.86668595E+03  d E =-.866686E+03
   8 F= -.86669250E+03 E0= -.86669250E+03  d E =-.866693E+03
   9 F= -.86669856E+03 E0= -.86669856E+03  d E =-.866699E+03
  10 F= -.86670209E+03 E0= -.86670209E+03  d E =-.866702E+03
  11 F= -.86670456E+03 E0= -.86670456E+03  d E =-.866705E+03
   1 F= -.86670616E+03 E0= -.86670616E+03  d E =-.111533E-26
   1 F= -.86670447E+03 E0= -.86670447E+03  d E =-.703065E-23
   1 F= -.86670596E+03 E0= -.86670596E+03  d E =-.190111E-25

       N       E                     dE             d eps       ncg     rms          rms(c)
...
DAV:   6    -0.866709013583E+03    0.12478E-02   -0.42948E-02   800   0.555E-01    0.314E-01
DAV:   7    -0.866708870485E+03    0.14310E-03   -0.66150E-03   808   0.233E-01    0.329E-01
DAV:   8    -0.866706693008E+03    0.21775E-02   -0.58686E-03   720   0.301E-01    0.153E-01
DAV:   9    -0.866706503995E+03    0.18901E-03   -0.84493E-03   736   0.288E-01    0.136E-01
DAV:  10    -0.866706146228E+03    0.35777E-03   -0.82543E-04   536   0.101E-01    0.943E-02
DAV:  11    -0.866705964532E+03    0.18170E-03   -0.64038E-04   544   0.770E-02
   1 F= -.86670596E+03 E0= -.86670596E+03  d E =-.190111E-25

  free  energy   TOTEN  =      -866.70596453 eV
  energy  without entropy=     -866.70596453  energy(sigma->0) =     -866.70596453
```

With the other k-point the same atoms gave this.

```
   1 F= -.86672964E+03 E0= -.86672964E+03  d E =-.253608E-40
```

Among the native defects, the two relaxed states gave these values.

| State | E_defect − E_perfect (eV) | Far atoms' constant (V) | E_corr (eV) | E_f against the pure elements, at E_F = 0 (eV) |
|---|---|---|---|---|
| K-on-Na antisite at 0 | −2.769 | 0.000 | 0.000 | −0.34 |
| Na-on-K antisite at 0 | 2.834 | 0.000 | 0.000 | 0.40 |

The pair's cell lies −866.7060 − (−866.8905) = 0.185 eV from the perfect one, and its largest force ended at 0.066 eV/Å. The relaxation and the second sampling of k took 19 min of wall time on 16 CPU cores. Far apart the two are cheapest at charges 0 and 0, where they cost (−2.769) + (0.000) + (2.834) + (0.000) = 0.065 eV, counting each one's difference and its correction. Their binding energy is 0.065 − (0.185) = −0.12 ± 0.01 eV, where a positive value means that they attract. The error bar covers the k-points, the corrections and the three relaxations, and leaves out strain between images and the functional. An exchange adds and removes nothing, so the pair costs 0.18 eV under any conditions.

## The Li-on-Na antisite with the Na-on-Li antisite

The two sites are 2.90 Å apart in the perfect crystal. VASP printed this energy after each step of the relaxation, in eV, and then these last iterations.

```
   1 F= -.86453483E+03 E0= -.86453483E+03  d E =-.731738E-45
   1 F= -.86595622E+03 E0= -.86595622E+03  d E =-.865956E+03
   2 F= -.86614568E+03 E0= -.86614568E+03  d E =-.866146E+03
   3 F= -.86629780E+03 E0= -.86629780E+03  d E =-.866298E+03
   4 F= -.86635250E+03 E0= -.86635250E+03  d E =-.866352E+03
   5 F= -.86639457E+03 E0= -.86639457E+03  d E =-.866395E+03
   6 F= -.86642989E+03 E0= -.86642989E+03  d E =-.866430E+03
   7 F= -.86645050E+03 E0= -.86645050E+03  d E =-.866450E+03
   8 F= -.86646178E+03 E0= -.86646178E+03  d E =-.866462E+03
   9 F= -.86646763E+03 E0= -.86646763E+03  d E =-.866468E+03
  10 F= -.86647029E+03 E0= -.86647029E+03  d E =-.866470E+03
  11 F= -.86647237E+03 E0= -.86647237E+03  d E =-.866472E+03
  12 F= -.86647416E+03 E0= -.86647416E+03  d E =-.866474E+03
  13 F= -.86647533E+03 E0= -.86647533E+03  d E =-.866475E+03
  14 F= -.86647615E+03 E0= -.86647615E+03  d E =-.866476E+03
  15 F= -.86647583E+03 E0= -.86647583E+03  d E =-.866476E+03
   1 F= -.86647693E+03 E0= -.86647693E+03  d E =-.152812E-30
   1 F= -.86645397E+03 E0= -.86645397E+03  d E =-.119642E-25
   1 F= -.86647535E+03 E0= -.86647535E+03  d E =-.174087E-30

       N       E                     dE             d eps       ncg     rms          rms(c)
...
DAV:   9    -0.866479328001E+03   -0.10195E-02   -0.22140E-02   816   0.348E-01    0.406E-01
DAV:  10    -0.866476847604E+03    0.24804E-02   -0.11174E-02   744   0.318E-01    0.199E-01
DAV:  11    -0.866475670768E+03    0.11768E-02   -0.32646E-03   816   0.173E-01    0.120E-01
DAV:  12    -0.866475620696E+03    0.50072E-04   -0.25452E-03   736   0.193E-01    0.151E-01
DAV:  13    -0.866475294604E+03    0.32609E-03   -0.29290E-03   680   0.187E-01    0.455E-02
DAV:  14    -0.866475354717E+03   -0.60114E-04   -0.51514E-04   496   0.519E-02
   1 F= -.86647535E+03 E0= -.86647535E+03  d E =-.174087E-30

  free  energy   TOTEN  =      -866.47535472 eV
  energy  without entropy=     -866.47535472  energy(sigma->0) =     -866.47535472
```

With the other k-point the same atoms gave this.

```
   1 F= -.86649929E+03 E0= -.86649929E+03  d E =-.966628E-28
```

Among the native defects, the two relaxed states gave these values.

| State | E_defect − E_perfect (eV) | Far atoms' constant (V) | E_corr (eV) | E_f against the pure elements, at E_F = 0 (eV) |
|---|---|---|---|---|
| Li-on-Na antisite at 0 | 0.749 | 0.000 | 0.000 | −0.21 |
| Na-on-Li antisite at 0 | −0.593 | 0.000 | 0.000 | 0.36 |

The pair's cell lies −866.4754 − (−866.8905) = 0.415 eV from the perfect one, and its largest force ended at 0.065 eV/Å. The relaxation and the second sampling of k took 19 min of wall time on 16 CPU cores. Far apart the two are cheapest at charges 0 and 0, where they cost (0.749) + (0.000) + (−0.593) + (0.000) = 0.156 eV, counting each one's difference and its correction. Their binding energy is 0.156 − (0.415) = −0.26 ± 0.01 eV, where a positive value means that they attract. The error bar covers the k-points, the corrections and the three relaxations, and leaves out strain between images and the functional. An exchange adds and removes nothing, so the pair costs 0.42 eV under any conditions.

## The F vacancy with the Li vacancy

The two sites are 1.95 Å apart in the perfect crystal. VASP printed this energy after each step of the relaxation, in eV, and then these last iterations.

```
   1 F= -.85164188E+03 E0= -.85164188E+03  d E =-.275865E-13
   1 F= -.85305919E+03 E0= -.85305919E+03  d E =-.853059E+03
   2 F= -.85329950E+03 E0= -.85329950E+03  d E =-.853300E+03
   3 F= -.85347907E+03 E0= -.85347907E+03  d E =-.853479E+03
   4 F= -.85353005E+03 E0= -.85353005E+03  d E =-.853530E+03
   5 F= -.85358634E+03 E0= -.85358634E+03  d E =-.853586E+03
   6 F= -.85363601E+03 E0= -.85363601E+03  d E =-.853636E+03
   7 F= -.85367951E+03 E0= -.85367951E+03  d E =-.853680E+03
   8 F= -.85371814E+03 E0= -.85371814E+03  d E =-.853718E+03
   9 F= -.85375032E+03 E0= -.85375032E+03  d E =-.853750E+03
  10 F= -.85376540E+03 E0= -.85376540E+03  d E =-.853765E+03
  11 F= -.85379129E+03 E0= -.85379129E+03  d E =-.853791E+03
  12 F= -.85381351E+03 E0= -.85381351E+03  d E =-.853814E+03
  13 F= -.85383709E+03 E0= -.85383709E+03  d E =-.853837E+03
  14 F= -.85385792E+03 E0= -.85385792E+03  d E =-.853858E+03
  15 F= -.85387855E+03 E0= -.85387855E+03  d E =-.853879E+03
  16 F= -.85388608E+03 E0= -.85388608E+03  d E =-.853886E+03
  17 F= -.85389257E+03 E0= -.85389257E+03  d E =-.853893E+03
  18 F= -.85391308E+03 E0= -.85391308E+03  d E =-.853913E+03
  19 F= -.85392149E+03 E0= -.85392149E+03  d E =-.853921E+03
  20 F= -.85392701E+03 E0= -.85392701E+03  d E =-.853927E+03
  21 F= -.85393227E+03 E0= -.85393227E+03  d E =-.853932E+03
  22 F= -.85393899E+03 E0= -.85393899E+03  d E =-.853939E+03
  23 F= -.85394376E+03 E0= -.85394376E+03  d E =-.853944E+03
  24 F= -.85394684E+03 E0= -.85394684E+03  d E =-.853947E+03
  25 F= -.85395013E+03 E0= -.85395013E+03  d E =-.853950E+03
  26 F= -.85395471E+03 E0= -.85395471E+03  d E =-.853955E+03
  27 F= -.85396012E+03 E0= -.85396012E+03  d E =-.853960E+03
  28 F= -.85396395E+03 E0= -.85396395E+03  d E =-.853964E+03
  29 F= -.85397347E+03 E0= -.85397347E+03  d E =-.853973E+03
  30 F= -.85395930E+03 E0= -.85395930E+03  d E =-.853959E+03
  31 F= -.85398737E+03 E0= -.85398737E+03  d E =-.853987E+03
  32 F= -.85399482E+03 E0= -.85399482E+03  d E =-.853995E+03
  33 F= -.85401175E+03 E0= -.85401175E+03  d E =-.854012E+03
  34 F= -.85401416E+03 E0= -.85401416E+03  d E =-.854014E+03
  35 F= -.85402994E+03 E0= -.85402994E+03  d E =-.854030E+03
  36 F= -.85404274E+03 E0= -.85404274E+03  d E =-.854043E+03
  37 F= -.85406439E+03 E0= -.85406439E+03  d E =-.854064E+03
  38 F= -.85409465E+03 E0= -.85409465E+03  d E =-.854095E+03
  39 F= -.85413363E+03 E0= -.85413363E+03  d E =-.854134E+03
  40 F= -.85418876E+03 E0= -.85418876E+03  d E =-.854189E+03
  41 F= -.85419979E+03 E0= -.85419979E+03  d E =-.854200E+03
  42 F= -.85426866E+03 E0= -.85426866E+03  d E =-.854269E+03
  43 F= -.85429443E+03 E0= -.85429443E+03  d E =-.854294E+03
  44 F= -.85432541E+03 E0= -.85432541E+03  d E =-.854325E+03
  45 F= -.85435960E+03 E0= -.85435960E+03  d E =-.854360E+03
  46 F= -.85437497E+03 E0= -.85437497E+03  d E =-.854375E+03
  47 F= -.85439475E+03 E0= -.85439475E+03  d E =-.854395E+03
  48 F= -.85441418E+03 E0= -.85441418E+03  d E =-.854414E+03
  49 F= -.85442521E+03 E0= -.85442521E+03  d E =-.854425E+03
  50 F= -.85442876E+03 E0= -.85442876E+03  d E =-.854429E+03
  51 F= -.85443252E+03 E0= -.85443252E+03  d E =-.854433E+03
  52 F= -.85443405E+03 E0= -.85443405E+03  d E =-.854434E+03
  53 F= -.85443559E+03 E0= -.85443559E+03  d E =-.854436E+03
  54 F= -.85443636E+03 E0= -.85443636E+03  d E =-.854436E+03
  55 F= -.85443830E+03 E0= -.85443830E+03  d E =-.854438E+03
  56 F= -.85444065E+03 E0= -.85444065E+03  d E =-.854441E+03
   1 F= -.85444265E+03 E0= -.85444265E+03  d E =-.502842E-25

       N       E                     dE             d eps       ncg     rms          rms(c)
...
DAV:   6    -0.854444510553E+03    0.84197E-03   -0.26937E-02   760   0.473E-01    0.260E-01
DAV:   7    -0.854444533690E+03   -0.23136E-04   -0.37191E-03   776   0.178E-01    0.273E-01
DAV:   8    -0.854443206487E+03    0.13272E-02   -0.36384E-03   680   0.230E-01    0.139E-01
DAV:   9    -0.854443018870E+03    0.18762E-03   -0.70381E-03   728   0.272E-01    0.130E-01
DAV:  10    -0.854442714484E+03    0.30439E-03   -0.11077E-03   616   0.109E-01    0.741E-02
DAV:  11    -0.854442648817E+03    0.65667E-04   -0.20159E-04   416   0.429E-02
   1 F= -.85444265E+03 E0= -.85444265E+03  d E =-.502842E-25

  free  energy   TOTEN  =      -854.44264882 eV
  energy  without entropy=     -854.44264882  energy(sigma->0) =     -854.44264882
```

With the other k-point the same atoms gave this.

```
   1 F= -.85446589E+03 E0= -.85446589E+03  d E =-.577102E-13
```

Among the native defects, the two relaxed states gave these values.

| State | E_defect − E_perfect (eV) | Far atoms' constant (V) | E_corr (eV) | E_f against the pure elements, at E_F = 0 (eV) |
|---|---|---|---|---|
| F vacancy at +1 | 5.215 | 0.063 | 0.244 | 0.47 |
| Li vacancy at −1 | 6.815 | −0.034 | 0.274 | 6.90 |

The pair's cell lies −854.4426 − (−866.8905) = 12.448 eV from the perfect one, and its largest force ended at 0.054 eV/Å. The relaxation and the second sampling of k took 45 min of wall time on 16 CPU cores. Far apart the two are cheapest at charges +1 and −1, where they cost (5.215) + (0.244) + (6.815) + (0.274) = 12.547 eV, counting each one's difference and its correction. Two such point charges attract by 1.245 eV among their images and by 1.227 eV alone, so +0.018 eV is added to the pair's cell. Their binding energy is 12.547 − (12.466) = 0.08 ± 0.14 eV, where a positive value means that they attract. The error bar covers the k-points, the corrections and the three relaxations, and leaves out strain between images and the functional. With the removed atoms returned to their reservoirs, the pair costs 1.05 eV when F-rich and 1.05 eV when F-poor.

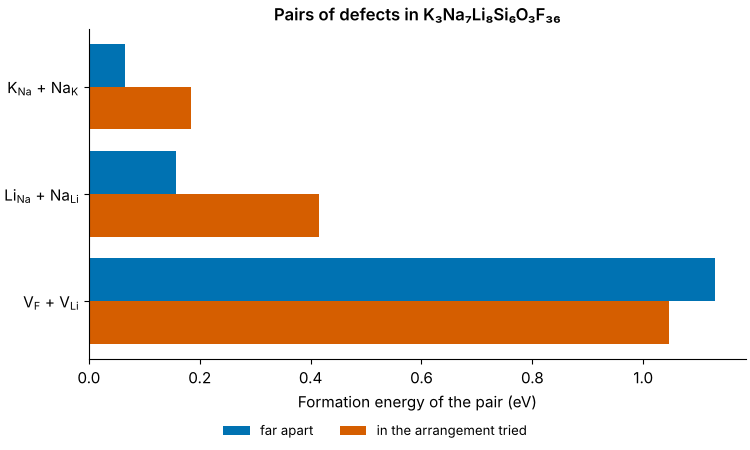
Each neutral pair's formation energy with its two defects far apart, and with the second on the nearest site of its kind to the first one's chosen site, which needn't be the closest pair in the crystal. The difference is their binding energy. A subscript is the site.

One arrangement of each pair was tried: the first defect on its chosen site, and the second on the nearest to that, which needn't be its own best. Another may bind more strongly.
